# Growing a film: the amorphous limit and substrates: KRbAgSn3F9, polymorph F1

The nominal charges in KRbAgSn3F9 are K +1, Rb +1, Ag +1, Sn +2 and F -1.

Five copies of S1, of 120 atoms each, were melted in the learned potential at 1600 K, which is superheated and no melting point, and held there for 8 ps. Each liquid was relaxed as it stood, and also cooled from 1200 to 320 K at 27.5 K/ps and then relaxed.

To melt it, the crystal was expanded and heated in steps. The slowest element's mean square displacement in each step, as the median of the five, and then in each held liquid over its second half:
```
1200 K  2.73 Å²
1600 K  5.82 Å²
in the liquids: 10.1 12.3 11.6 11.8 11.1 Å²
```

Energies in meV/atom at 0 K. Strongest Bragg peak (S1 has 0.86; above 0.5 not counted as a glass). Share of the nominal anions bonded to another one.
```
melt  quench   E - E(S1)  V/V(S1)  Bragg peak  paired anions
   1  at once      +75.3     1.06        0.14           0.00
   2  at once      +93.2     1.10        0.12           0.00
   3  at once      +83.6     1.07        0.11           0.00
   4  at once      +84.5     1.07        0.13           0.00
   5  at once      +81.0     1.07        0.11           0.00
   1  cooled       +69.4     1.09        0.17           0.00
   2  cooled       +63.3     1.11        0.14           0.00
   3  cooled       +59.0     1.07        0.14           0.00
   4  cooled       +61.4     1.11        0.11           0.00
   5  cooled       +57.2     1.06        0.15           0.00
at once: 5 glasses, lowest +75.3, mean +83.5, standard deviation 6.5
cooled: 5 glasses, lowest +57.2, mean +62.1, standard deviation 4.7
```

The samples are small and were cooled in picoseconds, so a real amorphous film would lie lower, and the limit is an upper bound. The standard deviation is between melts, and leaves out the error of the potential. Only lattices were compared, with nothing calculated of the interface or of reactions at it. Matches in large cells often arise by chance.

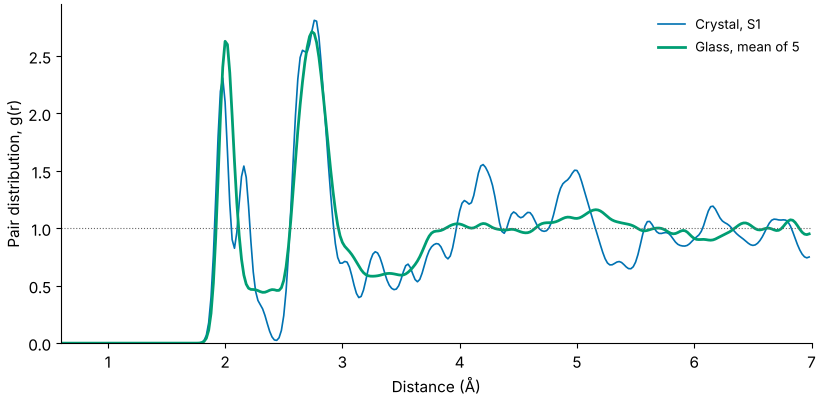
The pair distribution of all atoms in S1 and in the cooled glasses, broadened by 0.05 Å.

Each close polymorph's matches follow. Planes are indexed in the conventional cell on the first line, and a positive strain stretches the film.

```
F1: P1, a b c 7.440 7.438 11.196, angles 84.2 71.9 68.7, from DFT, at this ordering's positions with shared sites taken as one
substrate  face        film plane  cells, film:substrate  area (Å²)  film's strains (%)
InP        (1 1 1)     (1 1 0)                       1:6       90.0  -0.84 -1.74
Cu         (1 1 1)     (1 0 0)                      1:15       82.4  +1.61 -2.17
MgO        (0 0 1)     (0 0 1)                      2:12      105.2  +2.26 -0.29
substrates that match: 3 of 29
```

```
F2: P1, a b c 8.386 11.224 12.432, angles 106.1 90.0 101.2, from DFT, at this ordering's positions with shared sites taken as one
substrate  face        film plane  cells, film:substrate  area (Å²)  film's strains (%)
InP        (1 1 1)     (0 0 1)                       1:6       90.0  -0.59 -1.91
MgO        (0 0 1)     (0 1 0)                      1:12      105.2  +1.03 -0.15
LiF        (0 0 1)     (0 1 -1)                     1:15      118.6  +2.44 -1.94
substrates that match: 3 of 29
```

```
S544: Cc, a b c 7.528 20.763 7.526, angles 90.0 111.8 90.0, from DFT
substrate  face        film plane  cells, film:substrate  area (Å²)  film's strains (%)
Cu         (1 1 1)     (1 1 0)                      1:15       82.4  +0.74 -0.83
InP        (1 1 1)     (1 1 -1)                      1:6       90.0  -0.23 -1.34
MgO        (0 0 1)     (0 1 0)                      2:12      105.2  +0.74 -0.76
substrates that match: 3 of 29
```

```
S274: P1, a b c 6.092 8.562 11.153, angles 78.7 74.9 90.0, from DFT
substrate  face        film plane  cells, film:substrate  area (Å²)  film's strains (%)
BaF2       (1 1 0)     (0 0 1)                       1:2       53.8  +1.84 +1.21
MgO        (1 1 0)     (0 0 1)                       1:4       49.6  -2.21 -2.81
SiC        (0 0 0 1)   (0 1 0)                       1:8       65.5  +1.14 -1.34
AlN        (0 0 0 1)   (0 1 0)                       1:8       66.6  +2.04 -0.46
InP        (1 1 1)     (1 0 0)                       1:6       90.0  -1.10 -2.79
Cu         (1 1 1)     (1 0 1)                      1:18       98.8  +2.86 +1.82
substrates that match: 6 of 29
```

```
F3: P-1, a b c 7.418 7.704 9.935, angles 75.9 78.9 75.8, from DFT, at this ordering's positions with shared sites taken as one
substrate  face        film plane  cells, film:substrate  area (Å²)  film's strains (%)
BaF2       (1 1 0)     (0 1 1)                       1:3       80.6  +1.81 -2.81
InP        (1 1 1)     (0 0 1)                       2:7      105.0  -2.40 -2.89
Cu         (1 1 1)     (0 0 1)                      2:21      115.3  +2.26 +1.74
substrates that match: 3 of 29
```

```
S742: P1, a b c 7.521 7.522 11.067, angles 82.9 70.6 67.9, from DFT
substrate  face        film plane  cells, film:substrate  area (Å²)  film's strains (%)
Cu         (1 1 1)     (1 0 0)                      1:15       82.4  +0.61 -0.92
InP        (1 1 1)     (1 1 0)                       1:6       90.0  -0.48 -0.95
MgO        (0 0 1)     (0 0 1)                      2:12      105.2  +0.64 -0.31
substrates that match: 3 of 29
```

```
S574: Cc, a b c 7.338 20.998 7.515, angles 90.0 109.8 90.0, from DFT
substrate  face        film plane  cells, film:substrate  area (Å²)  film's strains (%)
Cu         (1 1 1)     (1 1 0)                      1:15       82.4  +0.51 -1.35
InP        (1 1 1)     (0 0 1)                       1:5       75.0  -0.88 -1.75
Pt         (1 1 1)     (0 1 0)                      2:15      100.2  -1.04 -2.39
substrates that match: 3 of 29
```

```
S746: P1, a b c 4.315 13.867 14.089, angles 80.2 81.2 81.7, from DFT
substrate  face        film plane  cells, film:substrate  area (Å²)  film's strains (%)
Cu         (1 1 1)     (0 1 0)                      1:11       60.4  +1.07 -0.56
KCl        (0 0 1)     (0 1 1)                       1:4       77.6  +2.14 -2.18
BaF2       (1 1 0)     (0 1 1)                       1:3       80.6  +2.81 +0.95
GaP        (0 0 1)     (0 0 1)                       2:8      118.3  +1.00 -1.06
Si         (0 0 1)     (0 0 1)                       2:8      118.1  +0.91 -1.15
CaF2       (0 0 1)     (0 0 1)                       2:8      117.2  +0.51 -1.54
substrates that match: 6 of 29
```

```
S751: P1, a b c 6.050 8.592 11.096, angles 100.9 105.6 91.6, from DFT
substrate  face        film plane  cells, film:substrate  area (Å²)  film's strains (%)
SiC        (0 0 0 1)   (0 1 0)                       1:8       65.5  +1.64 -0.41
AlN        (0 0 0 1)   (0 1 0)                       1:8       66.6  +2.55 +0.48
MgO        (1 1 0)     (0 1 -1)                      1:6       74.4  +2.48 -2.26
substrates that match: 3 of 29
```

Those substrates' conventional cells, in Å, as relaxed in r²SCAN+rVV10:
```
InP      F-43m     5.887 5.887 5.887
Cu       Fm-3m     3.561 3.561 3.561
MgO      Fm-3m     4.187 4.187 4.187
LiF      Fm-3m     3.977 3.977 3.977
BaF2     Fm-3m     6.166 6.166 6.166
SiC      P6_3mc    3.074 3.074 10.063
AlN      P6_3mc    3.101 3.101 4.969
Pt       Fm-3m     3.929 3.929 3.929
KCl      Fm-3m     6.230 6.230 6.230
GaP      F-43m     5.439 5.439 5.439
Si       Fd-3m     5.434 5.434 5.434
CaF2     Fm-3m     5.413 5.413 5.413
```
